# Absorption with the atoms in motion: K3TaNbRuO9, polymorph F1

The nominal charges in K3TaNbRuO9 are K +1, Ta +5, Nb +5, Ru +5 and O -2.

## Absorption with the atoms in motion, of K3TaNbRuO9 in polymorph F1

Structure: S67 (P1), 60 atoms, which stands for 50% of the polymorph's weight at 300 K; these results are for that ordering alone
Spins: collinear, with opposed sublattices (Ru↑, Ru↓, Ru↓, Ru↑), held fully ordered at every temperature; U − J: Ru 1.8 eV, from the calculation of the Hubbard U

Displacing a supercell's atoms lets light drive transitions that the static crystal forbids, by momentum or by symmetry, and it shifts and smears the allowed ones. So the independent-particle spectrum of the main supercell of 60 atoms, from the calculation of the gap against temperature, is compared at rest and as displaced for 300 K. Each is VASP's, in r²SCAN+rVV10+U at the held density, on a 3×3×3 mesh of 14 distinct wave vectors, with Gaussians of 0.1 eV. It is used up to 5.39 eV, within which the empty bands cover every transition. The density comes from one wave vector and the mesh need not have the crystal's symmetry, so directions that should be alike can differ a little.

### At rest

The least gap on the mesh is 1.3894 eV. VASP printed these diagonal components:

```
  frequency dependent IMAGINARY DIELECTRIC FUNCTION (independent particle, no local field effects) density-density
     E(ev)      X         Y         Z
    0.500000    0.000000    0.000000    0.000000
    0.600000    0.000000    0.000000    0.000000
    0.700000    0.000000    0.000000    0.000000
    0.800000    0.000000    0.000000    0.000000
    0.900000    0.000000    0.000000    0.000000
    1.000000    0.000000    0.000000    0.000000
    1.100000    0.000000    0.000000    0.000000
    1.200000    0.000054    0.000144    0.000002
    1.300000    0.002869    0.007784    0.000150
    1.400000    0.026770    0.073094    0.002882
    1.500000    0.093239    0.182285    0.041933
    1.600000    0.445281    0.528768    0.259130
    1.700000    1.112927    1.339517    0.497280
    1.800000    0.752493    0.902524    0.413418
    1.900000    1.247662    0.939542    2.112716
    2.000000    4.945726    4.060450    7.814248
    2.100000    7.815020    7.334121    9.393609
    2.200000    5.569055    6.014651    5.655890
    2.300000    3.115234    3.400983    3.168936
    2.400000    2.197512    2.252196    1.918632
    2.500000    2.831985    2.522178    1.706230
    2.600000    3.918105    3.362986    1.714482
    2.700000    4.724202    4.014312    2.717787
    2.800000    5.555202    5.231362    4.542397
    2.900000    6.691013    5.809935    5.371161
    3.000000    6.135499    5.964514    5.527718
    3.100000    5.603790    5.989988    6.212683
    3.200000    4.865860    4.900787    6.038565
    3.300000    3.968337    3.785617    5.112724
    3.400000    3.154655    2.978019    4.161502
    3.500000    2.333683    2.409168    2.609054
    3.600000    1.982016    2.348905    2.186404
    3.700000    2.659202    3.193951    2.918228
    3.800000    3.588856    3.454279    2.826611
    3.900000    3.685959    2.798611    2.672551
    4.000000    3.248569    3.099513    2.629669
    4.100000    3.237210    3.836486    2.591058
    4.200000    3.071324    3.803639    2.987601
    4.300000    3.350015    3.658625    3.741232
    4.400000    4.002974    4.037516    4.224292
    4.500000    5.332225    5.188762    5.092127
    4.600000    6.652433    5.740137    6.180393
    4.700000    7.624976    6.205665    7.030613
    4.800000    7.551125    6.989910    7.868788
    4.900000    6.848993    7.072952    8.083768
    5.000000    6.399351    6.473379    7.647735
    5.100000    6.291406    6.227887    6.535309
    5.200000    5.939024    6.054354    5.566287
    5.300000    5.826628    5.763005    4.939803
```

### At 300 K, pattern 1, forward

The least gap on the mesh is 0.9467 eV. VASP printed these diagonal components:

```
  frequency dependent IMAGINARY DIELECTRIC FUNCTION (independent particle, no local field effects) density-density
     E(ev)      X         Y         Z
    0.500000    0.000000    0.000000    0.000000
    0.600000    0.000000    0.000000    0.000000
    0.700000    0.000007    0.000003    0.000009
    0.800000    0.001469    0.000599    0.001588
    0.900000    0.053289    0.024239    0.053770
    1.000000    0.448363    0.243149    0.517621
    1.100000    1.186771    0.920112    2.237514
    1.200000    1.105836    1.211957    3.775886
    1.300000    0.538084    0.460988    2.010302
    1.400000    0.497706    0.152479    0.397343
    1.500000    0.716640    0.286661    0.206694
    1.600000    0.942754    0.890815    0.470212
    1.700000    1.851725    1.462418    1.313500
    1.800000    3.300069    2.145992    3.288596
    1.900000    2.760196    2.815762    3.043988
    2.000000    1.455643    2.979417    1.741340
    2.100000    1.490307    3.070526    1.729554
    2.200000    2.786845    2.910908    2.338151
    2.300000    3.552692    2.840635    3.063116
    2.400000    3.811913    3.372435    3.750175
    2.500000    3.668008    3.873751    3.494013
    2.600000    3.579483    4.470091    3.246543
    2.700000    3.732909    4.766737    3.800642
    2.800000    3.641309    4.481477    4.313335
    2.900000    3.427518    4.968896    3.923587
    3.000000    4.035070    6.092032    4.283680
    3.100000    4.975270    5.777814    4.710580
    3.200000    6.069515    5.732975    4.420794
    3.300000    5.988507    4.776176    3.685172
    3.400000    5.062878    3.741513    3.190377
    3.500000    4.444298    3.568475    3.433645
    3.600000    4.589149    3.413282    3.558158
    3.700000    4.121208    3.696780    3.680284
    3.800000    3.329014    3.969383    3.560781
    3.900000    3.024290    3.607546    3.092492
    4.000000    3.262246    3.518033    3.200727
    4.100000    3.339915    3.912983    3.379315
    4.200000    3.569937    4.252059    3.581546
    4.300000    3.973293    4.542841    4.038585
    4.400000    4.465454    4.452425    4.772679
    4.500000    4.982399    4.727071    5.342696
    4.600000    5.449395    5.098825    5.493960
    4.700000    5.758160    5.390942    5.810245
    4.800000    5.647887    5.334684    6.049044
    4.900000    5.547164    5.407274    6.155180
    5.000000    5.921839    5.617697    6.179706
    5.100000    6.137426    5.667434    6.057443
    5.200000    6.289955    5.467635    5.810728
    5.300000    6.182264    5.494780    5.510557
```

### At 300 K, pattern 1, reversed

The least gap on the mesh is 0.8722 eV. VASP printed these diagonal components:

```
  frequency dependent IMAGINARY DIELECTRIC FUNCTION (independent particle, no local field effects) density-density
     E(ev)      X         Y         Z
    0.500000    0.000000    0.000000    0.000000
    0.600000    0.000022    0.000001    0.000006
    0.700000    0.002032    0.000147    0.000610
    0.800000    0.032109    0.003122    0.010696
    0.900000    0.119409    0.017921    0.049866
    1.000000    0.242948    0.045236    0.113087
    1.100000    0.420495    0.068675    0.184544
    1.200000    0.254574    0.052192    0.140822
    1.300000    0.148813    0.112319    0.366664
    1.400000    0.625100    0.883843    2.428342
    1.500000    1.415977    2.215678    3.510680
    1.600000    2.236094    2.264351    1.536431
    1.700000    3.462206    1.264597    1.203252
    1.800000    2.850333    1.025696    1.967495
    1.900000    1.310331    1.313344    3.528530
    2.000000    1.602441    1.917230    3.140513
    2.100000    2.049027    3.307689    1.910086
    2.200000    2.950528    5.047837    2.794828
    2.300000    3.630444    4.548010    3.456533
    2.400000    3.392172    3.084403    3.210227
    2.500000    4.210166    2.840160    3.136606
    2.600000    5.606579    3.121592    2.919923
    2.700000    5.866959    3.704330    3.384660
    2.800000    5.328242    4.418251    3.838001
    2.900000    4.787764    4.984287    4.427594
    3.000000    4.492844    4.241992    5.209851
    3.100000    4.746873    4.135659    6.138758
    3.200000    4.608982    4.467639    5.563593
    3.300000    4.005930    4.566052    4.780270
    3.400000    3.380642    3.801887    4.429791
    3.500000    3.036302    3.070394    3.720791
    3.600000    3.061224    2.793968    2.972488
    3.700000    3.041265    2.756704    2.585477
    3.800000    3.092043    2.681599    2.575559
    3.900000    3.114706    2.916785    2.802661
    4.000000    3.391475    3.551800    3.092225
    4.100000    3.798190    3.846601    3.274521
    4.200000    4.460101    3.899985    3.594257
    4.300000    4.854190    4.323054    4.022930
    4.400000    5.001589    4.649797    4.373946
    4.500000    5.051000    4.921387    4.533876
    4.600000    5.016029    5.174723    4.705742
    4.700000    5.291732    5.660387    5.250088
    4.800000    5.815819    6.327406    5.946779
    4.900000    6.022623    6.348516    6.407988
    5.000000    6.032447    6.193494    6.378663
    5.100000    6.353553    6.324753    6.392866
    5.200000    6.317996    6.512279    6.379177
    5.300000    5.960332    6.495603    6.091257
```

### At 300 K, pattern 2, forward

The least gap on the mesh is 1.3062 eV. VASP printed these diagonal components:

```
  frequency dependent IMAGINARY DIELECTRIC FUNCTION (independent particle, no local field effects) density-density
     E(ev)      X         Y         Z
    0.500000    0.000000    0.000000    0.000000
    0.600000    0.000000    0.000000    0.000000
    0.700000    0.000000    0.000000    0.000000
    0.800000    0.000000    0.000000    0.000000
    0.900000    0.000000    0.000000    0.000000
    1.000000    0.000000    0.000008    0.000001
    1.100000    0.000095    0.001383    0.000182
    1.200000    0.002940    0.038082    0.005327
    1.300000    0.016323    0.195466    0.031365
    1.400000    0.032741    0.325646    0.076860
    1.500000    0.109938    0.657369    0.438498
    1.600000    0.437191    0.824877    1.245615
    1.700000    1.373394    0.987390    1.376906
    1.800000    1.893961    1.376740    1.329898
    1.900000    2.230840    2.300448    2.159391
    2.000000    5.071982    4.904960    4.970991
    2.100000    5.606589    7.274460    6.046222
    2.200000    3.335140    4.638050    3.659628
    2.300000    2.862265    2.980182    3.605136
    2.400000    3.156229    3.395260    3.444753
    2.500000    2.995965    3.466656    2.805427
    2.600000    3.431688    3.582052    3.210198
    2.700000    4.246374    4.381135    4.591044
    2.800000    4.699486    4.920019    5.056761
    2.900000    4.724889    4.924045    4.538756
    3.000000    4.733356    4.952154    5.068644
    3.100000    4.524117    4.759399    5.825652
    3.200000    3.918829    3.984846    5.230501
    3.300000    3.503968    3.361083    4.131694
    3.400000    3.308240    3.455806    3.654331
    3.500000    3.010432    3.472287    3.476657
    3.600000    2.743761    3.394258    2.952956
    3.700000    2.973098    3.287032    2.380033
    3.800000    3.245842    3.002290    2.281421
    3.900000    3.319329    3.038750    2.208272
    4.000000    3.524730    3.153176    2.565534
    4.100000    3.813298    3.296698    3.118162
    4.200000    4.290977    3.533473    3.420845
    4.300000    4.899391    3.378618    3.629028
    4.400000    5.012750    3.819123    4.246807
    4.500000    5.563260    4.686438    5.214063
    4.600000    6.402854    4.889158    5.564118
    4.700000    7.034214    4.974022    5.466973
    4.800000    7.267083    5.380263    6.064308
    4.900000    7.174188    5.784353    6.612444
    5.000000    6.796761    5.987861    6.695721
    5.100000    6.401772    5.889666    6.116767
    5.200000    6.167306    5.859828    5.631410
    5.300000    6.117151    5.886423    5.428265
```

### At 300 K, pattern 2, reversed

The least gap on the mesh is 1.3614 eV. VASP printed these diagonal components:

```
  frequency dependent IMAGINARY DIELECTRIC FUNCTION (independent particle, no local field effects) density-density
     E(ev)      X         Y         Z
    0.500000    0.000000    0.000000    0.000000
    0.600000    0.000000    0.000000    0.000000
    0.700000    0.000000    0.000000    0.000000
    0.800000    0.000000    0.000000    0.000000
    0.900000    0.000000    0.000000    0.000000
    1.000000    0.000000    0.000000    0.000000
    1.100000    0.000000    0.000000    0.000000
    1.200000    0.000001    0.000001    0.000001
    1.300000    0.000253    0.000214    0.000249
    1.400000    0.012649    0.010481    0.010958
    1.500000    0.160851    0.134299    0.135299
    1.600000    0.701226    0.688044    0.936334
    1.700000    1.394533    1.483270    2.651794
    1.800000    1.994940    1.750968    2.519572
    1.900000    2.218109    1.780348    2.537095
    2.000000    3.709037    3.259795    4.539778
    2.100000    5.181055    3.561089    4.350153
    2.200000    4.632740    2.568478    3.824343
    2.300000    4.186043    2.314499    3.738724
    2.400000    3.834818    2.345741    3.545927
    2.500000    3.292303    2.124990    2.486297
    2.600000    3.882842    2.593442    1.911882
    2.700000    4.656640    3.783861    2.273488
    2.800000    4.814802    4.628977    2.782978
    2.900000    5.341837    4.705797    3.250089
    3.000000    5.641068    4.577055    3.872765
    3.100000    5.881558    4.826948    4.473703
    3.200000    5.996081    5.340339    5.114860
    3.300000    5.519364    4.819782    5.451553
    3.400000    4.906076    4.081284    5.134306
    3.500000    4.533722    3.906184    4.413217
    3.600000    3.734456    3.899255    3.888087
    3.700000    3.390417    4.138498    3.899197
    3.800000    3.410465    4.122177    3.739648
    3.900000    3.146345    3.861602    3.399636
    4.000000    2.890310    3.463538    3.110351
    4.100000    3.184344    3.339980    3.255368
    4.200000    4.104591    3.823352    3.965559
    4.300000    4.471897    4.369968    4.790331
    4.400000    4.504853    4.489303    5.216244
    4.500000    4.720238    4.646472    5.538176
    4.600000    5.250507    5.006178    6.257641
    4.700000    5.853730    5.436476    6.713582
    4.800000    5.840569    5.655535    6.460334
    4.900000    5.958872    5.935379    6.309907
    5.000000    5.736226    6.284853    5.840760
    5.100000    5.653445    6.241948    5.579631
    5.200000    5.890949    5.959140    5.693254
    5.300000    5.682402    5.822510    5.664544
```

### The onset and the weight

VASP's data file has the same curves more finely. Averaged over the three directions, over steps of 0.02 eV, and over each pair of arrangements, they are:

```
E (eV), at rest, pattern 1, pattern 2
0.66 0.0000 0.0001 0.0000
0.68 0.0000 0.0002 0.0000
0.70 0.0000 0.0005 0.0000
0.72 0.0000 0.0009 0.0000
0.74 0.0000 0.0018 0.0000
0.76 0.0000 0.0032 0.0000
0.78 0.0000 0.0053 0.0000
0.80 0.0000 0.0083 0.0000
0.82 0.0000 0.0127 0.0000
0.84 0.0000 0.0187 0.0000
0.86 0.0000 0.0269 0.0000
0.88 0.0000 0.0381 0.0000
0.90 0.0000 0.0534 0.0000
0.92 0.0000 0.0748 0.0000
0.94 0.0000 0.1043 0.0000
0.96 0.0000 0.1447 0.0000
0.98 0.0000 0.1989 0.0000
1.00 0.0000 0.2695 0.0000
1.02 0.0000 0.3579 0.0000
1.04 0.0000 0.4634 0.0000
1.06 0.0000 0.5829 0.0000
1.08 0.0000 0.7100 0.0001
1.10 0.0000 0.8356 0.0003
1.12 0.0000 0.9487 0.0006
1.14 0.0000 1.0384 0.0013
1.16 0.0000 1.0950 0.0026
1.18 0.0000 1.1122 0.0046
1.20 0.0001 1.0877 0.0078
1.22 0.0002 1.0244 0.0123
1.24 0.0004 0.9302 0.0181
1.26 0.0009 0.8179 0.0251
1.28 0.0020 0.7043 0.0329
1.30 0.0037 0.6085 0.0406
1.32 0.0065 0.5487 0.0478
1.34 0.0108 0.5393 0.0543
1.36 0.0169 0.5873 0.0605
1.38 0.0247 0.6895 0.0679
1.40 0.0344 0.8319 0.0786
1.42 0.0453 0.9923 0.0956
1.44 0.0575 1.1451 0.1216
1.46 0.0709 1.2683 0.1590
1.48 0.0865 1.3500 0.2094
1.50 0.1063 1.3901 0.2736
1.52 0.1337 1.3989 0.3520
1.54 0.1734 1.3915 0.4447
1.56 0.2306 1.3819 0.5518
1.58 0.3097 1.3799 0.6727
1.60 0.4124 1.3912 0.8062
1.62 0.5357 1.4191 0.9502
1.64 0.6705 1.4672 1.1012
1.66 0.8018 1.5393 1.2547
1.68 0.9108 1.6376 1.4046
1.70 0.9799 1.7608 1.5433
1.72 0.9972 1.9030 1.6617
1.74 0.9614 2.0535 1.7508
1.76 0.8830 2.1994 1.8039
1.78 0.7836 2.3275 1.8208
1.80 0.6920 2.4275 1.8105
1.82 0.6400 2.4937 1.7924
1.84 0.6600 2.5253 1.7948
1.86 0.7828 2.5263 1.8486
1.88 1.0364 2.5028 1.9815
1.90 1.4439 2.4612 2.2107
1.92 2.0190 2.4064 2.5393
1.94 2.7594 2.3421 2.9545
1.96 3.6404 2.2720 3.4295
1.98 4.6124 2.2021 3.9272
2.00 5.6026 2.1406 4.4056
2.02 6.5255 2.0974 4.8233
2.04 7.2966 2.0824 5.1447
2.06 7.8480 2.1027 5.3435
2.08 8.1399 2.1624 5.4053
2.10 8.1656 2.2619 5.3287
2.12 7.9496 2.3983 5.1270
2.14 7.5395 2.5656 4.8285
2.16 6.9960 2.7541 4.4735
2.18 6.3809 2.9501 4.1092
2.20 5.7480 3.1365 3.7809
2.22 5.1374 3.2957 3.5228
2.24 4.5732 3.4144 3.3521
2.26 4.0667 3.4868 3.2676
2.28 3.6201 3.5165 3.2527
2.30 3.2319 3.5141 3.2821
2.32 2.8998 3.4938 3.3277
2.34 2.6227 3.4686 3.3644
2.36 2.4007 3.4481 3.3740
2.38 2.2349 3.4372 3.3475
2.40 2.1264 3.4375 3.2854
2.42 2.0754 3.4477 3.1964
2.44 2.0801 3.4649 3.0949
2.46 2.1349 3.4864 2.9968
2.48 2.2305 3.5104 2.9165
2.50 2.3543 3.5375 2.8641
2.52 2.4920 3.5704 2.8449
2.54 2.6305 3.6134 2.8604
2.56 2.7614 3.6700 2.9097
2.58 2.8826 3.7412 2.9914
2.60 2.9988 3.8245 3.1039
2.62 3.1193 3.9142 3.2454
2.64 3.2550 4.0031 3.4129
2.66 3.4150 4.0844 3.5999
2.68 3.6035 4.1534 3.7961
2.70 3.8203 4.2085 3.9875
2.72 4.0606 4.2505 4.1588
2.74 4.3176 4.2817 4.2969
2.76 4.5834 4.3049 4.3950
2.78 4.8499 4.3226 4.4541
2.80 5.1086 4.3367 4.4828
2.82 5.3502 4.3490 4.4945
2.84 5.5645 4.3613 4.5029
2.86 5.7415 4.3757 4.5180
2.88 5.8728 4.3946 4.5443
2.90 5.9543 4.4206 4.5813
2.92 5.9876 4.4568 4.6251
2.94 5.9810 4.5057 4.6712
2.96 5.9489 4.5684 4.7169
2.98 5.9087 4.6432 4.7619
3.00 5.8773 4.7260 4.8077
3.02 5.8660 4.8108 4.8560
3.04 5.8775 4.8916 4.9074
3.06 5.9042 4.9643 4.9599
3.08 5.9295 5.0272 5.0087
3.10 5.9329 5.0802 5.0475
3.12 5.8957 5.1231 5.0696
3.14 5.8067 5.1544 5.0700
3.16 5.6651 5.1711 5.0460
3.18 5.4801 5.1685 4.9982
3.20 5.2679 5.1422 4.9299
3.22 5.0467 5.0889 4.8463
3.24 4.8322 5.0077 4.7530
3.26 4.6339 4.9011 4.6556
3.28 4.4543 4.7741 4.5585
3.30 4.2893 4.6333 4.4649
3.32 4.1313 4.4857 4.3767
3.34 3.9716 4.3375 4.2948
3.36 3.8034 4.1939 4.2198
3.38 3.6231 4.0588 4.1518
3.40 3.4308 3.9354 4.0903
3.42 3.2292 3.8263 4.0340
3.44 3.0235 3.7331 3.9802
3.46 2.8201 3.6562 3.9256
3.48 2.6267 3.5947 3.8669
3.50 2.4524 3.5463 3.8016
3.52 2.3067 3.5078 3.7293
3.54 2.1991 3.4760 3.6519
3.56 2.1382 3.4482 3.5735
3.58 2.1298 3.4225 3.4998
3.60 2.1757 3.3982 3.4364
3.62 2.2724 3.3756 3.3880
3.64 2.4110 3.3558 3.3567
3.66 2.5771 3.3392 3.3418
3.68 2.7536 3.3256 3.3396
3.70 2.9223 3.3136 3.3448
3.72 3.0678 3.3007 3.3508
3.74 3.1791 3.2843 3.3518
3.76 3.2517 3.2624 3.3440
3.78 3.2864 3.2344 3.3262
3.80 3.2883 3.2013 3.3000
3.82 3.2647 3.1659 3.2690
3.84 3.2228 3.1326 3.2373
3.86 3.1693 3.1065 3.2081
3.88 3.1106 3.0924 3.1832
3.90 3.0529 3.0942 3.1625
3.92 3.0032 3.1142 3.1455
3.94 2.9684 3.1521 3.1316
3.96 2.9541 3.2052 3.1212
3.98 2.9630 3.2685 3.1160
4.00 2.9936 3.3359 3.1186
4.02 3.0405 3.4012 3.1320
4.04 3.0952 3.4598 3.1589
4.06 3.1482 3.5098 3.2014
4.08 3.1916 3.5525 3.2604
4.10 3.2207 3.5921 3.3356
4.12 3.2359 3.6338 3.4253
4.14 3.2422 3.6829 3.5265
4.16 3.2478 3.7425 3.6353
4.18 3.2611 3.8133 3.7468
4.20 3.2885 3.8933 3.8560
4.22 3.3319 3.9785 3.9585
4.24 3.3883 4.0642 4.0508
4.26 3.4522 4.1462 4.1308
4.28 3.5181 4.2223 4.1986
4.30 3.5833 4.2922 4.2561
4.32 3.6502 4.3575 4.3073
4.34 3.7255 4.4210 4.3571
4.36 3.8186 4.4852 4.4110
4.38 3.9383 4.5514 4.4739
4.40 4.0904 4.6193 4.5490
4.42 4.2755 4.6876 4.6370
4.44 4.4890 4.7540 4.7360
4.46 4.7222 4.8166 4.8425
4.48 4.9640 4.8741 4.9521
4.50 5.2037 4.9261 5.0613
4.52 5.4325 4.9732 5.1677
4.54 5.6453 5.0170 5.2708
4.56 5.8409 5.0601 5.3708
4.58 6.0214 5.1057 5.4679
4.60 6.1905 5.1570 5.5614
4.62 6.3520 5.2164 5.6497
4.64 6.5084 5.2851 5.7304
4.66 6.6608 5.3618 5.8014
4.68 6.8094 5.4436 5.8620
4.70 6.9533 5.5267 5.9127
4.72 7.0907 5.6070 5.9559
4.74 7.2174 5.6812 5.9947
4.76 7.3270 5.7473 6.0323
4.78 7.4124 5.8046 6.0709
4.80 7.4679 5.8531 6.1114
4.82 7.4912 5.8931 6.1533
4.84 7.4844 5.9250 6.1949
4.86 7.4524 5.9495 6.2341
4.88 7.4010 5.9677 6.2685
4.90 7.3345 5.9813 6.2952
4.92 7.2551 5.9925 6.3109
4.94 7.1641 6.0038 6.3126
4.96 7.0626 6.0172 6.2983
4.98 6.9532 6.0339 6.2676
5.00 6.8403 6.0541 6.2231
5.02 6.7287 6.0771 6.1695
5.04 6.6232 6.1009 6.1133
5.06 6.5259 6.1232 6.0605
5.08 6.4366 6.1419 6.0159
5.10 6.3515 6.1552 5.9811
5.12 6.2656 6.1623 5.9551
5.14 6.1739 6.1632 5.9344
5.16 6.0735 6.1580 5.9147
5.18 5.9651 6.1468 5.8927
5.20 5.8535 6.1292 5.8668
5.22 5.7467 6.1047 5.8382
5.24 5.6536 6.0734 5.8102
5.26 5.5816 6.0366 5.7870
5.28 5.5344 5.9965 5.7723
5.30 5.5110 5.9560 5.7674
5.32 5.5068 5.9177 5.7711
5.34 5.5146 5.8831 5.7795
5.36 5.5269 5.8524 5.7878
```

Each is summed from zero, a row standing for 0.01 eV on either side, and the table gives the photon energy by which the area reaches each value. Areas are used since the mesh leaves spikes in the curve itself.

| Area under ε₂ from zero (eV) | Reached at rest by (eV) | At 300 K, pattern 1 (eV) | At 300 K, pattern 2 (eV) | Shift (meV) |
| --- | --- | --- | --- | --- |
| 0.01 | 1.515 | 0.971 | 1.419 | −320 ± 224 |
| 0.03 | 1.599 | 1.038 | 1.521 | −320 ± 241 |
| 0.1 | 1.697 | 1.133 | 1.628 | −317 ± 247 |
| 0.3 | 1.915 | 1.371 | 1.763 | −348 ± 196 |
| 1 | 2.058 | 1.824 | 2.026 | −133 ± 101 |
| 3 | 2.514 | 2.518 | 2.559 | +25 ± 21 |

The area in each window, in eV, shows how the motion changes the absorption there.

| Window (eV) | At rest | At 300 K |
| --- | --- | --- |
| 0.5 to 1.0 | 0.0000 | 0.0083 ± 0.0083 |
| 1.0 to 1.5 | 0.0083 | 0.2228 ± 0.1992 |
| 1.5 to 2.0 | 0.5985 | 0.9192 ± 0.0643 |
| 2.0 to 2.5 | 2.3601 | 1.7335 ± 0.2181 |
| 2.5 to 3.0 | 2.2065 | 2.0428 ± 0.0469 |
| 3.0 to 3.5 | 2.3141 | 2.2931 ± 0.0048 |
| 3.5 to 4.0 | 1.4078 | 1.6539 ± 0.0135 |
| 4.0 to 4.5 | 1.8204 | 2.0291 ± 0.0245 |
| 4.5 to 5.0 | 3.4110 | 2.8803 ± 0.0784 |

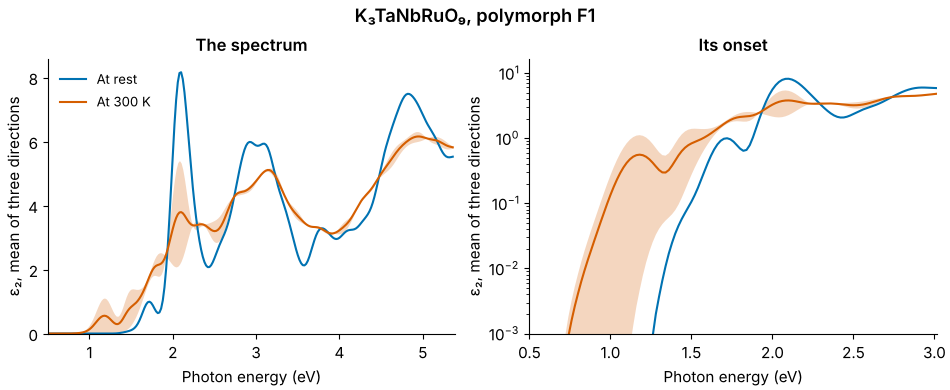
The imaginary part of the permittivity in a supercell of 60 atoms, at rest and displaced as at 300 K, on a linear and a logarithmic scale. The shading spans the two pairs of arrangements. Both curves have the same Gaussian smearing of 0.1 eV.

### Limits

The mesh's least gap at rest is 1.39 eV, against 1.39 eV at the wave vectors where the gap's shift is followed. A mesh this coarse can leave false peaks in either curve, and no finer one was tried.

The smallest areas can follow the smearing's tail and each arrangement's outermost levels, whose least gaps on the mesh are 0.95, 0.87, 1.31 and 1.36 eV. Those depend on the supercell's size, so these shifts aren't the gap's.

Electrons and holes don't interact, the gap is that of r²SCAN+rVV10+U, and spin–orbit coupling, thermal expansion and polar waves longer than the supercell are left out.

The bars are half the difference between two pairs of arrangements, and at least one in the last digit. They cover sampling alone, and two pairs can agree by chance.

The displacements are those of PET-MAD's harmonic phonons, and DFT's restoring work on them is 1.20 times the harmonic one.

### Wall time and hardware

VASP, r²SCAN+rVV10+U with spin, self-consistent density and optical spectrum of a supercell of 60 atoms: a median of 21 min of wall time each (10 to 42 over 5 runs, to the nearest minute), on 60 virtual x86-64 CPUs of shared hosts, with one rank on each or on every other one
